# Powder patterns and thermal motion: Sc2Ti3Si3H30, polymorph S52

DFT here is VASP in r²SCAN+rVV10.

The nominal charges in Sc2Ti3Si3H30 are Sc +3, Ti +4, Si +4 and H -1.

The phonons here are calculated in the learned interatomic potential that was used for the structure search.

A powder pattern is how a laboratory would recognise the phase. The lines' places follow from the cell by Bragg's law, λ = 2d sin θ, and their strengths from the structure factor F = Σ f·exp(−2π² g·U·g)·exp(2πi g·r), summed over the atoms. Here g is the reciprocal vector of length 1/d, r an atom's place, U its tensor of mean square displacements, and f its scattering strength. For X-rays f starts at the atomic number and falls with sin θ/λ, and for neutrons it's a fixed length, which doesn't grow with the atomic number. Both come from standard tables for neutral, natural atoms. The wavelength is set to λ = 1.5406 Å (copper Kα₁) throughout.

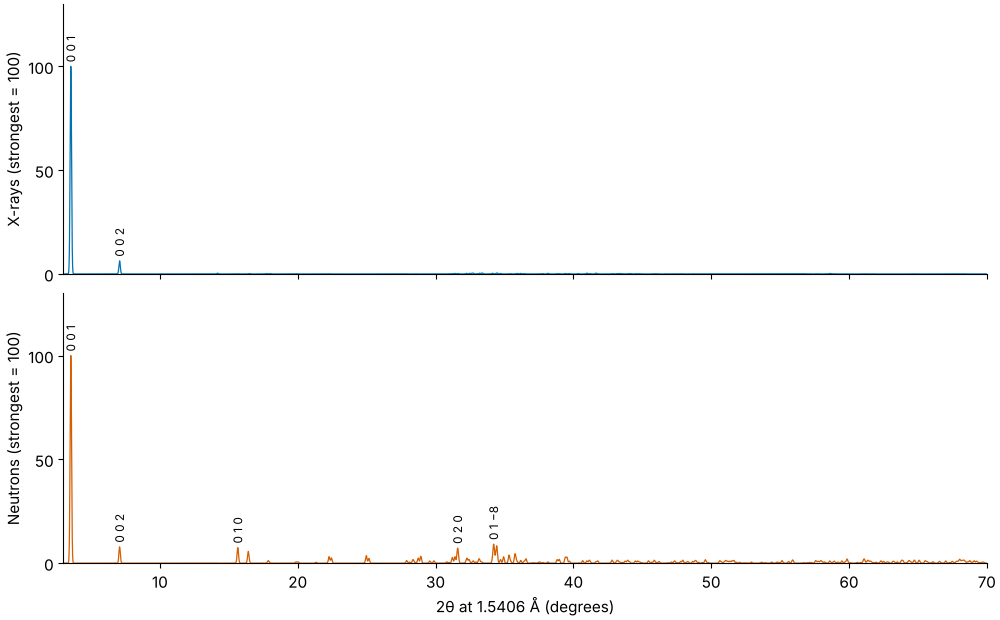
The calculated powder pattern of S52, for X-rays (top) and neutrons (bottom). Lines are given a full width of 0.12°, and some strong peaks are labelled, in the conventional cell of S52, by the reflection that adds the most at their top.

## Polymorph S52

DFT's static cell, in P1, has a = 3.149, b = 5.692 and c = 25.132 Å, with α = 83.9°, β = 87.4° and γ = 90.0°. No thermal expansion could be calculated for it, so that cell is used, and a warm sample's lines would shift.

Its harmonic phonons in the learned potential aren't all real as interpolated, so no thermal factors are applied, and the lines at high angles are too strong.

### The strongest X-ray line, worked through

For 0 0 1, d = 24.9647 Å, so 2θ = 3.54° and sin θ/λ = 0.0200 per Å. Each element's sum is over its atoms in the calculated cell of 38, and holds their phases.

| Element | f (electrons) | Sum, real part | Imaginary part |
| --- | --- | --- | --- |
| H | 0.99 | 0.623 | −3.417 |
| Si | 13.90 | −0.225 | 2.546 |
| Sc | 20.85 | −0.759 | 1.377 |
| Ti | 21.85 | −1.082 | 2.421 |

Adding f times each sum gives |F| = 121.1 electrons. The line's strength is |F|² times the number of equivalent reflections, 2, times the Lorentz and polarisation factor (1 + cos²2θ)/(sin²θ·cos θ) = 2097.7. Neutrons have the same form without the factor 1 + cos²2θ.

### Lines

From 2θ = 3.1° to 70°, 56 distinct reflections reach 1% of the strongest for X-rays or for neutrons. Reflections that overlap are listed apart.

| h k l | d (Å) | 2θ (°) | Equivalents | X-ray F (electrons) | X-ray strength (strongest = 100) | Neutron F (fm) | Neutron strength (strongest = 100) |
| --- | --- | --- | --- | --- | --- | --- | --- |
| 0 0 1 | 24.9647 | 3.54 | 2 | 121.1 | 100.0 | 33.1 | 100.0 |
| 0 0 2 | 12.4823 | 7.08 | 2 | 61.0 | 6.3 | 18.6 | 7.9 |
| 0 1 0 | 5.6598 | 15.64 | 2 | 8.2 | 0.0 | 32.9 | 5.1 |
| 0 1 1 | 5.6503 | 15.67 | 2 | 15.9 | 0.1 | 23.5 | 2.6 |
| 0 1 −1 | 5.3979 | 16.41 | 2 | 6.1 | 0.0 | 35.7 | 5.5 |
| 0 1 −2 | 4.9609 | 17.87 | 2 | 7.3 | 0.0 | 18.3 | 1.2 |
| 0 1 −4 | 3.9877 | 22.28 | 2 | 22.5 | 0.1 | 36.5 | 3.1 |
| 0 1 5 | 3.9580 | 22.45 | 2 | 9.0 | 0.0 | 32.8 | 2.5 |
| 0 1 −5 | 3.5618 | 24.98 | 2 | 10.3 | 0.0 | 40.8 | 3.2 |
| 0 1 6 | 3.5359 | 25.17 | 2 | 8.4 | 0.0 | 35.0 | 2.3 |
| 0 1 −6 | 3.1948 | 27.90 | 2 | 23.8 | 0.1 | 28.5 | 1.2 |
| 1 0 0 | 3.1453 | 28.35 | 2 | 12.3 | 0.0 | 29.9 | 1.3 |
| 1 0 −1 | 3.1032 | 28.75 | 2 | 12.3 | 0.0 | 41.0 | 2.4 |
| 1 0 2 | 3.0835 | 28.93 | 2 | 10.2 | 0.0 | 48.0 | 3.3 |
| 1 0 −2 | 3.0176 | 29.58 | 2 | 6.6 | 0.0 | 27.5 | 1.0 |
| 1 0 3 | 2.9876 | 29.88 | 2 | 2.1 | 0.0 | 28.7 | 1.1 |
| 0 1 8 | 2.8640 | 31.20 | 2 | 49.6 | 0.2 | 36.7 | 1.7 |
| 1 0 4 | 2.8617 | 31.23 | 2 | 13.7 | 0.0 | 30.0 | 1.1 |
| 0 2 1 | 2.8458 | 31.41 | 2 | 59.0 | 0.3 | 50.3 | 3.1 |
| 0 2 0 | 2.8299 | 31.59 | 2 | 38.8 | 0.1 | 66.8 | 5.4 |
| 0 2 2 | 2.8252 | 31.64 | 2 | 42.0 | 0.1 | 48.1 | 2.8 |
| 0 2 3 | 2.7702 | 32.29 | 2 | 13.2 | 0.0 | 39.9 | 1.9 |
| 1 0 −4 | 2.7587 | 32.43 | 2 | 24.1 | 0.0 | 37.0 | 1.6 |
| 1 1 −1 | 2.7014 | 33.13 | 2 | 22.1 | 0.0 | 35.7 | 1.4 |
| −1 1 2 | 2.6961 | 33.20 | 2 | 70.1 | 0.3 | 30.8 | 1.0 |
| −1 1 3 | 2.6238 | 34.15 | 2 | 66.8 | 0.3 | 40.2 | 1.7 |
| 0 1 −8 | 2.6180 | 34.22 | 2 | 15.4 | 0.0 | 90.3 | 8.5 |
| 1 0 −5 | 2.6082 | 34.36 | 2 | 4.6 | 0.0 | 47.3 | 2.3 |
| 0 1 9 | 2.6021 | 34.44 | 2 | 48.5 | 0.2 | 71.9 | 5.3 |
| 1 1 4 | 2.6012 | 34.45 | 2 | 62.7 | 0.3 | 43.8 | 2.0 |
| 0 2 5 | 2.5821 | 34.71 | 2 | 59.7 | 0.2 | 41.5 | 1.8 |
| 1 0 6 | 2.5660 | 34.94 | 2 | 0.5 | 0.0 | 55.1 | 3.1 |
| 1 1 −3 | 2.5385 | 35.33 | 2 | 18.6 | 0.0 | 62.2 | 3.8 |
| 1 −1 4 | 2.5090 | 35.76 | 2 | 16.1 | 0.0 | 65.3 | 4.1 |
| 1 1 5 | 2.5034 | 35.84 | 2 | 41.7 | 0.1 | 39.9 | 1.5 |
| 0 2 −4 | 2.4804 | 36.18 | 2 | 67.9 | 0.3 | 37.4 | 1.3 |
| 1 0 −6 | 2.4558 | 36.56 | 2 | 13.3 | 0.0 | 47.6 | 2.1 |
| 1 1 −5 | 2.3176 | 38.83 | 2 | 62.6 | 0.2 | 45.2 | 1.7 |
| −1 1 6 | 2.3090 | 38.98 | 2 | 24.6 | 0.0 | 45.1 | 1.7 |
| 1 −1 6 | 2.2844 | 39.41 | 2 | 69.1 | 0.2 | 58.2 | 2.7 |
| 1 1 7 | 2.2777 | 39.53 | 2 | 33.4 | 0.1 | 58.7 | 2.8 |
| 0 2 8 | 2.2164 | 40.68 | 2 | 10.8 | 0.0 | 39.5 | 1.2 |
| −1 1 7 | 2.1922 | 41.14 | 2 | 51.4 | 0.1 | 41.0 | 1.3 |
| 1 1 8 | 2.1609 | 41.77 | 2 | 55.1 | 0.1 | 38.4 | 1.1 |
| 1 2 4 | 2.0589 | 43.94 | 2 | 40.9 | 0.1 | 44.2 | 1.3 |
| 0 2 −8 | 1.9938 | 45.45 | 2 | 12.3 | 0.0 | 42.2 | 1.1 |
| −1 2 5 | 1.9766 | 45.87 | 2 | 23.8 | 0.0 | 43.8 | 1.2 |
| 1 2 8 | 1.8371 | 49.58 | 2 | 17.6 | 0.0 | 51.4 | 1.4 |
| 1 0 −11 | 1.8019 | 50.62 | 2 | 26.3 | 0.0 | 45.8 | 1.1 |
| −1 2 8 | 1.7874 | 51.06 | 2 | 11.5 | 0.0 | 49.2 | 1.2 |
| 1 0 12 | 1.7728 | 51.51 | 2 | 27.5 | 0.0 | 45.7 | 1.1 |
| 0 0 15 | 1.6643 | 55.14 | 2 | 35.0 | 0.0 | 51.8 | 1.2 |
| 0 3 9 | 1.6430 | 55.92 | 2 | 8.1 | 0.0 | 55.0 | 1.4 |
| 0 3 −8 | 1.5437 | 59.87 | 2 | 36.5 | 0.0 | 55.5 | 1.2 |
| 1 2 14 | 1.4387 | 64.74 | 2 | 56.4 | 0.1 | 58.5 | 1.2 |
| 2 1 −7 | 1.3585 | 69.09 | 2 | 18.6 | 0.0 | 56.7 | 1.1 |

## Limits

Texture, absorption, anomalous scattering and diffuse scattering are left out. The peaks' angles have no error bar, since the learned potential's relaxed structure is too far from DFT's for their lines to be compared. No thermal factors or expansion could be calculated for S52, since too many of its interpolated phonons in the learned potential are imaginary. Ordinary hydrogen gives neutrons a large incoherent background, and the deuteride's strengths would differ.
